# Adsorption of small molecules: Sr2Eu2MnMo12Pb7O36, polymorph F3

The nominal charges in Sr2Eu2MnMo12Pb7O36 are Sr +2, Eu +2, Mn +2, Mo +4, Pb +2 and O -2.

## Set-up

The slabs are cut from F3-11, the ordering of polymorph F3 that stands for the most weight at 300 K, 58%. Its indices are those of the surface energies.

The adsorption energy is E = E_both − E_slab − E_molecule, which is negative where the molecule binds. It bears on how the crystal takes to air, and on its use as a sensor or a catalyst.

The face is (−1 1 0), on its best cut. It is the upper side of the (1 −1 0) slab, whose other side differs and isn't searched. It is in a slab of 120 atoms whose surface cell is 12.59 by 13.11 Å at 61.3°, with one molecule in it. The sites are searched in PET-MAD, an open machine-learned potential trained on r²SCAN, with the D3 dispersion correction added. D3 alone treats Mn as Cu and Mo as Ag. In each try the molecule is turned at random, lowered at a random place until it touches, and relaxed together with 2 of the slab's atoms. Those over 4 Å under the top are held. So are the magnetic atoms and their nearest neighbours, out to 1.15 times each one's shortest distance, where PET-OMat had relaxed them, since PET-MAD has no spin. Any binding to them is therefore unsure, in either direction. Water is also started split, as OH and H. A molecule counts as split if its own bonds have changed. After each try the molecule is taken away and the face relaxed again. If that lies over 0.05 eV under the clean face, the molecule has also set off a change of the face, and E_slab is the changed face's energy. A try doesn't count if it gains over 6 eV, if it only swaps an H with the slab, or if the molecule or a piece of it ends over 4.5 Å from the slab.

## The search

PET-MAD returned −1024.5437 eV for the clean slab, and the following for the molecules alone.

| Molecule | Energy (eV) | Bonds (Å) |
| --- | --- | --- |
| H₂O | −15.3019 | O–H 0.96, O–H 0.96 |
| CO₂ | −24.7570 | C–O 1.16, C–O 1.16 |
| CO | −16.0395 | O–C 1.13 |
| NH₃ | −20.7768 | N–H 1.01, N–H 1.01, N–H 1.01 |

### H₂O

The contacts are the shortest distance from each of the molecule's elements to the slab, and name the molecule's atom first. The height is its mean above the face's outermost atom.

| Started | Ended | Energy (eV) | E_slab (eV) | Adsorption energy (eV) | Its bonds (Å) | Closest contacts (Å) | Height (Å) | Face's largest move (Å) | Counts |
| --- | --- | --- | --- | --- | --- | --- | --- | --- | --- |
| split | split | −1041.0939 | −1024.5437 | −1.248 | O–H 0.96 | H–O 0.97, O–Eu 2.08 | 1.27 | 0.31 | yes |
| whole | whole | −1041.0840 | −1024.5437 | −1.238 | O–H 0.96, O–H 1.01 | H–O 1.69, O–Eu 2.46 | 1.57 | 0.06 | yes |
| whole | whole | −1041.0785 | −1024.5437 | −1.233 | O–H 0.96, O–H 1.01 | H–O 1.69, O–Eu 2.47 | 1.42 | 0.05 | yes |
| whole | whole | −1041.0517 | −1024.5437 | −1.206 | O–H 0.96, O–H 0.98 | H–O 1.86, O–Eu 2.48 | 1.17 | 0.01 | yes |
| whole | whole | −1040.9931 | −1024.5437 | −1.147 | O–H 0.96, O–H 0.97 | H–O 2.33, O–Mo 2.51 | 0.29 | 0.02 | yes |
| split | whole | −1040.9834 | −1024.5437 | −1.138 | O–H 0.96, O–H 0.97 | H–O 2.32, O–Mo 2.53 | 0.72 | 0.01 | yes |
| whole | whole | −1040.9824 | −1024.5437 | −1.137 | O–H 0.97, O–H 0.97 | O–Mo 2.26, H–O 2.47 | 0.22 | 0.01 | yes |
| whole | whole | −1040.9772 | −1024.5437 | −1.132 | O–H 0.96, O–H 0.97 | H–O 2.23, O–O 2.54 | 0.81 | 0.02 | yes |
| whole | whole | −1040.9235 | −1024.5437 | −1.078 | O–H 0.96, O–H 0.96 | O–Eu 2.49, H–Eu 3.10 | 1.39 | 0.03 | yes |
| whole | whole | −1040.8872 | −1024.5437 | −1.041 | O–H 0.97, O–H 0.97 | H–O 2.19, O–Mo 2.30 | 0.53 | 0.02 | yes |
| whole | whole | −1040.8865 | −1024.5437 | −1.041 | O–H 0.97, O–H 0.97 | H–O 2.18, O–Mo 2.30 | 0.54 | 0.03 | yes |
| split | whole | −1040.8686 | −1024.5437 | −1.023 | O–H 0.96, O–H 0.97 | O–Mo 2.26, H–O 2.43 | 0.40 | 0.06 | yes |
| whole | whole | −1040.7526 | −1024.5437 | −0.907 | O–H 0.96, O–H 0.97 | O–Eu 2.49, H–O 2.50 | 1.74 | 0.02 | yes |
| split | split | −1040.6917 | −1024.5437 | −0.846 | O–H 0.96 | H–Mo 1.77, O–Eu 2.06 | 0.80 | 0.18 | yes |
| whole | whole | −1040.6689 | −1024.5437 | −0.823 | O–H 0.97, O–H 0.97 | H–O 2.05, O–Pb 2.54 | 1.42 | 0.28 | yes |
| whole | whole | −1040.6661 | −1024.5437 | −0.820 | O–H 0.97, O–H 0.97 | H–O 2.10, O–Pb 2.54 | 1.08 | 0.48 | yes |
| whole | whole | −1040.4977 | −1024.5437 | −0.652 | O–H 0.96, O–H 0.97 | H–O 2.24, O–O 2.80 | 1.43 | 0.14 | yes, though still falling |
| whole | whole | −1040.4089 | −1024.5437 | −0.563 | O–H 0.96, O–H 0.97 | H–O 1.89, O–O 2.67 | 1.66 | 0.07 | yes |
| split | split | −1040.3535 | −1024.5437 | −0.508 | O–H 0.96 | H–O 0.98, O–Mo 2.09 | 0.04 | 0.55 | yes |
| split | split | −1039.8431 | −1024.5437 | 0.003 | O–H 0.97 | H–O 1.05, O–Pb 2.24 | 0.57 | 1.47 | yes |
| split | split | −1039.6258 | −1024.5437 | 0.220 | O–H 0.97 | H–O 0.97, O–Pb 2.16 | −0.55 | 1.83 | yes |
| split | split | −1039.4878 | −1024.5437 | 0.358 | O–H 0.96 | H–O 0.99, O–Mo 2.08 | −1.01 | 0.99 | yes |
| split | split | −1039.3706 | −1024.5437 | 0.475 | O–H 0.96 | H–O 0.99, O–Mo 2.25 | −0.49 | 0.03 | yes |
| split | split | −1039.2971 | −1024.5437 | 0.549 | O–H 0.98 | H–Mo 1.77, O–Pb 2.28 | 0.68 | 0.39 | yes, though still falling |
| split | split | −1039.1370 | −1024.5437 | 0.709 | O–H 0.96 | H–Mo 1.84, O–Pb 2.11 | 1.41 | 0.45 | yes |
| split | split | −1039.1349 | −1024.5437 | 0.711 | O–H 0.96 | H–O 0.97, O–Pb 2.13 | 1.27 | 0.59 | yes |
| split | split | −1036.6387 | −1024.5437 | 3.207 | O–H 1.00 | H–Eu 1.92, O–O 2.35 | 0.81 | 0.24 | yes, though still falling |
| split | split | −1035.3254 | −1024.5437 | 4.520 | O–H 1.00 | O–O 1.45, H–Mo 1.78 | −0.87 | 0.12 | yes, though still falling |

### CO₂

| Started | Ended | Energy (eV) | E_slab (eV) | Adsorption energy (eV) | Its bonds (Å) | Closest contacts (Å) | Height (Å) | Face's largest move (Å) | Counts |
| --- | --- | --- | --- | --- | --- | --- | --- | --- | --- |
| whole | whole | −1050.2594 | −1024.5437 | −0.959 | C–O 1.15, C–O 1.17 | C–O 2.59, O–Eu 2.60 | 0.93 | 0.02 | yes |
| whole | whole | −1050.1486 | −1024.5437 | −0.848 | C–O 1.15, C–O 1.17 | O–Eu 2.61, C–O 3.03 | 1.63 | 0.04 | yes |
| whole | whole | −1050.1486 | −1024.5437 | −0.848 | C–O 1.15, C–O 1.17 | O–Eu 2.62, C–O 3.03 | 1.64 | 0.04 | yes |
| whole | whole | −1050.0935 | −1024.5437 | −0.793 | C–O 1.15, C–O 1.17 | O–Eu 2.60, C–O 2.73 | 2.44 | 0.06 | yes |
| whole | whole | −1050.0782 | −1024.5437 | −0.777 | C–O 1.16, C–O 1.16 | C–O 2.45, O–O 2.73 | 1.19 | 0.01 | yes |
| whole | whole | −1049.9622 | −1024.5437 | −0.661 | C–O 1.15, C–O 1.17 | O–Eu 2.63, C–O 3.36 | 2.17 | 0.02 | yes |
| whole | whole | −1049.9540 | −1024.5437 | −0.653 | C–O 1.15, C–O 1.17 | O–Eu 2.66, C–Eu 3.55 | 2.71 | 0.05 | yes |
| whole | whole | −1049.9472 | −1024.5437 | −0.646 | C–O 1.15, C–O 1.17 | O–Mo 2.47, C–O 3.35 | 1.47 | 0.05 | yes |
| whole | whole | −1049.9014 | −1024.5437 | −0.601 | C–O 1.16, C–O 1.16 | O–Pb 3.29, C–O 3.38 | 2.38 | 0.04 | yes |
| whole | whole | −1049.8409 | −1024.5437 | −0.540 | C–O 1.16, C–O 1.17 | O–O 2.78, C–O 3.54 | 1.02 | 0.06 | yes, though still falling |
| whole | whole | −1049.7771 | −1024.5437 | −0.476 | C–O 1.16, C–O 1.16 | O–Pb 3.21, C–O 3.52 | 2.69 | 0.06 | yes |
| whole | whole | −1049.7328 | −1024.5437 | −0.432 | C–O 1.16, C–O 1.17 | O–Pb 3.35, C–O 3.75 | 2.76 | 0.02 | yes |
| whole | whole | −1049.7044 | −1024.5437 | −0.404 | C–O 1.16, C–O 1.16 | O–Pb 3.38, C–Pb 4.32 | 4.05 | 0.07 | yes |
| whole | whole | −1049.6440 | −1024.5437 | −0.343 | C–O 1.16, C–O 1.16 | O–O 3.05, C–O 3.70 | 2.18 | 0.03 | yes |

### CO

| Started | Ended | Energy (eV) | E_slab (eV) | Adsorption energy (eV) | Its bonds (Å) | Closest contacts (Å) | Height (Å) | Face's largest move (Å) | Counts |
| --- | --- | --- | --- | --- | --- | --- | --- | --- | --- |
| whole | whole | −1041.6939 | −1024.5437 | −1.111 | O–C 1.14 | C–Mo 2.13, O–Mo 3.27 | 0.68 | 0.03 | yes |
| whole | whole | −1041.5144 | −1024.5437 | −0.931 | O–C 1.14 | C–Mo 2.15, O–Mo 3.28 | 0.83 | 0.01 | yes |
| whole | whole | −1041.1454 | −1024.5437 | −0.562 | O–C 1.13 | C–Eu 2.64, O–Eu 3.76 | 2.36 | 0.01 | yes |
| whole | whole | −1041.0971 | −1024.5437 | −0.514 | O–C 1.14 | O–Eu 2.64, C–O 3.44 | 1.25 | 0.02 | yes |
| whole | whole | −1041.0696 | −1024.5437 | −0.486 | O–C 1.14 | O–Eu 2.64, C–O 3.48 | 1.59 | 0.02 | yes |
| whole | whole | −1041.0213 | −1024.5437 | −0.438 | O–C 1.14 | O–Eu 2.63, C–O 2.88 | 2.08 | 0.04 | yes |
| whole | whole | −1040.9972 | −1024.5437 | −0.414 | O–C 1.14 | O–Eu 2.62, C–O 2.90 | 2.24 | 0.03 | yes |
| whole | whole | −1040.9272 | −1024.5437 | −0.344 | O–C 1.14 | O–Mo 2.37, C–O 3.20 | 0.60 | 0.02 | yes |
| whole | whole | −1040.9088 | −1024.5437 | −0.326 | O–C 1.13 | C–Pb 2.88, O–O 3.53 | 2.42 | 0.07 | yes |
| whole | whole | −1040.8961 | −1024.5437 | −0.313 | O–C 1.12 | O–O 3.20, C–O 3.45 | 2.24 | 0.03 | yes |
| whole | whole | −1040.8677 | −1024.5437 | −0.284 | O–C 1.12 | C–O 2.92, O–O 3.13 | 1.72 | 0.02 | yes |
| whole | whole | −1040.7898 | −1024.5437 | −0.207 | O–C 1.13 | C–Pb 3.59, O–O 3.97 | 2.41 | 0.03 | yes |
| whole | whole | −1040.7352 | −1024.5437 | −0.152 | O–C 1.13 | C–O 3.69, O–Pb 4.03 | 2.87 | 0.03 | yes |
| whole | whole | −1040.6259 | −1024.5437 | −0.043 | O–C 1.13 | C–O 3.07, O–Pb 3.38 | 2.91 | 0.07 | yes |

### NH₃

| Started | Ended | Energy (eV) | E_slab (eV) | Adsorption energy (eV) | Its bonds (Å) | Closest contacts (Å) | Height (Å) | Face's largest move (Å) | Counts |
| --- | --- | --- | --- | --- | --- | --- | --- | --- | --- |
| whole | whole | −1046.6308 | −1024.5437 | −1.310 | N–H 1.01, N–H 1.01, N–H 1.01 | N–Mo 2.30, H–O 2.49 | 0.56 | 0.05 | yes |
| whole | whole | −1046.5990 | −1024.5437 | −1.278 | N–H 1.01, N–H 1.01, N–H 1.02 | N–Mo 2.32, H–O 2.47 | 0.69 | 0.06 | yes |
| whole | whole | −1046.5987 | −1024.5437 | −1.278 | N–H 1.01, N–H 1.01, N–H 1.02 | N–Mo 2.31, H–O 2.46 | 0.68 | 0.06 | yes |
| whole | whole | −1046.5685 | −1024.5437 | −1.248 | N–H 1.01, N–H 1.02, N–H 1.03 | H–O 2.14, N–Eu 2.58 | 1.58 | 0.03 | yes |
| whole | whole | −1046.5514 | −1024.5437 | −1.231 | N–H 1.01, N–H 1.02, N–H 1.02 | N–Eu 2.58, H–Eu 3.02 | 1.34 | 0.02 | yes |
| whole | whole | −1046.5201 | −1024.5437 | −1.200 | N–H 1.01, N–H 1.02, N–H 1.02 | N–Mo 2.32, H–O 2.48 | 0.52 | 0.03 | yes |
| whole | whole | −1046.4698 | −1024.5437 | −1.149 | N–H 1.01, N–H 1.01, N–H 1.02 | H–O 2.32, N–Eu 2.57 | 2.13 | 0.05 | yes |
| whole | whole | −1046.4024 | −1024.5437 | −1.082 | N–H 1.01, N–H 1.02, N–H 1.02 | N–Eu 2.57, H–O 2.77 | 2.06 | 0.03 | yes |
| whole | whole | −1046.3963 | −1024.5437 | −1.076 | N–H 1.01, N–H 1.01, N–H 1.02 | N–Eu 2.57, H–O 2.69 | 1.97 | 0.02 | yes |
| whole | whole | −1046.2609 | −1024.5437 | −0.940 | N–H 1.01, N–H 1.02, N–H 1.02 | H–O 2.17, N–Pb 2.51 | 0.60 | 1.08 | yes |
| whole | whole | −1046.2603 | −1024.5437 | −0.940 | N–H 1.01, N–H 1.02, N–H 1.02 | H–O 2.17, N–Pb 2.51 | 0.57 | 1.10 | yes |
| whole | whole | −1046.0961 | −1024.5437 | −0.776 | N–H 1.01, N–H 1.02, N–H 1.02 | H–O 2.39, N–Pb 2.82 | 1.55 | 0.22 | yes |
| whole | whole | −1045.9045 | −1024.5437 | −0.584 | N–H 1.01, N–H 1.01, N–H 1.02 | H–O 2.52, N–O 2.72 | 1.83 | 0.15 | yes |
| whole | whole | −1045.8158 | −1024.5437 | −0.495 | N–H 1.01, N–H 1.01, N–H 1.02 | H–O 2.31, N–O 2.90 | 1.21 | 0.03 | yes |

For the most strongly bound try, NH₃, E = −1046.6308 − (−1024.5437) − (−20.7768) = −1.310 eV. The whole search took 11 minutes on a machine with 60 CPU cores.

## Result

| Molecule | PET-MAD (eV) | Closest contacts (Å) |
| --- | --- | --- |
| NH₃ | −1.31 | N–Mo 2.30, H–O 2.49 |
| H₂O, split | −1.25 | H–O 0.97, O–Eu 2.08 |
| H₂O | −1.24 | H–O 1.69, O–Eu 2.46 |
| CO | −1.11 | C–Mo 2.13, O–Mo 3.27 |
| CO₂ | −0.96 | C–O 2.59, O–Eu 2.60 |

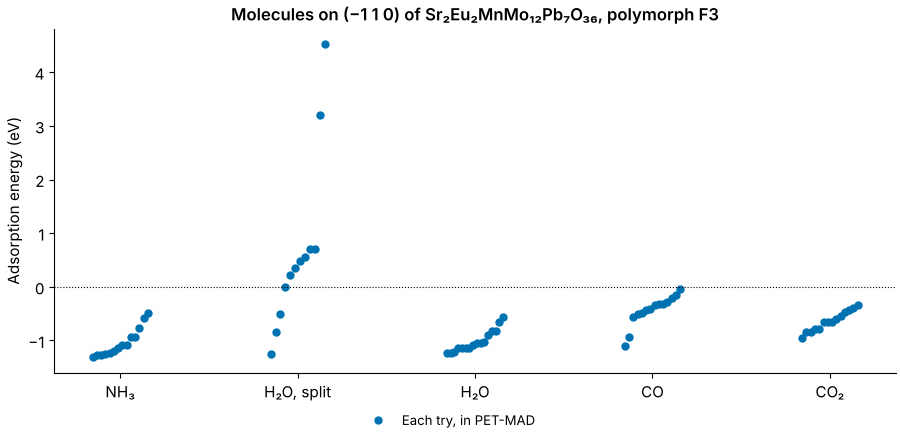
The adsorption energy at the end of each try that counts. Below zero the molecule is bound.

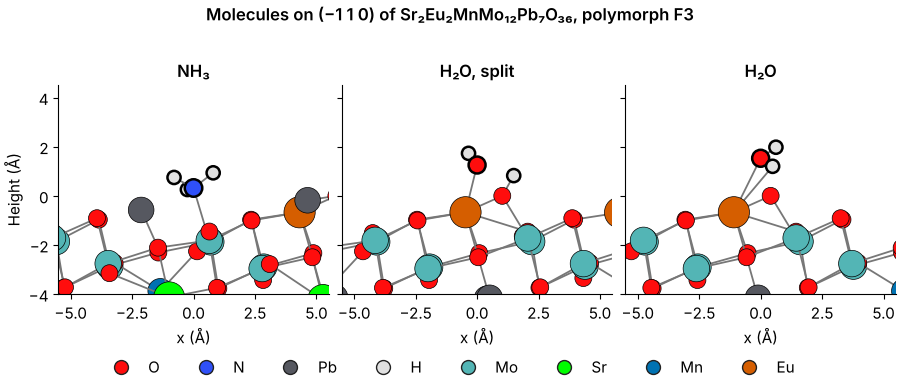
The geometries of the most strongly bound molecules in PET-MAD, seen along y, with a slice of the slab 7.2 Å deep. The molecule's atoms have heavy outlines and are drawn in front, and heights are from the face's outermost atom, which can lie outside the slice.

## Limits

These are static energies at 0 K for one molecule in each cell, with no zero-point energy or entropy. No barrier to splitting was calculated, and a search from random starts can miss the lowest site. Molecules with a spin, such as O₂, were left out, as PET-MAD has none. CO₂ was only started straight, and its lowest try stayed nearly so. Bent and bonded to the face, it might bind far more strongly. Spin–orbit coupling is left out, though it is strong in Pb. No try has a value in DFT, so these have no error bar.

## Warnings and later runs

These are from the report's output for this calculation, and apply here too.

PET-MAD usually overbinds CO₂. On other faces, DFT bound it more weakly in 95% of 257 checks, by a median of 0.15 eV, or 28%.
